# Isotope shifts of the vibrations: BaTi4Ge8, polymorph S2

BaTi4Ge8 is treated as an alloy, with no charges.

The modes are from r²SCAN+rVV10, in our DFT code. The log of the vibrations tells of the occupations.

Changing an isotope changes the masses and leaves the force constants alone, so the shifts show which atoms each line belongs to. The dynamical matrix was built again from the force constants that were calculated for the vibrations at Γ, with each of the elements below in turn given another mass, and modes were paired by the overlap of their eigenvectors. A star marks a pair whose squared overlap is under 0.7, where the new mass mixes neighbouring modes and the shift means little. The masses are physical constants.

| Element | Usual mass (amu) | Substituted mass (amu) |
| --- | --- | --- |
| Ti | 47.867 | 49.945 |
| Ge | 72.630 | 75.921 |
| Ba | 137.327 | 133.905 |

| cm⁻¹ | Symmetry | Ti's share (%), and shift with ⁵⁰Ti (cm⁻¹) | Ge's share (%), and shift with ⁷⁶Ge (cm⁻¹) | Ba's share (%), and shift with ¹³⁴Ba (cm⁻¹) |
| --- | --- | --- | --- | --- |
| 24.1 | A′ | 1, -0.01 | 21, -0.12 | 77, 0.24 |
| 40.9 | A′ | 21, -0.19 | 64, -0.58 | 15, 0.08 |
| 43.8 | A″ | 18, -0.17 | 63, -0.61 | 20, 0.11 |
| 46.8 | A′ | 18, -0.18 | 57, -0.60 | 25, 0.15 |
| 53.0 | A″ | 15, -0.17 | 40, -0.48 | 45, 0.30 |
| 62.1 | A′ | 15, -0.21 | 68, -0.95 | 16, 0.12 |
| 62.3 | A″ | 1, -0.01 | 5, -0.07 | 94, 0.74 |
| 67.3 | A′ | 17, -0.24 | 62, -0.94 | 21, 0.17 |
| 73.3 | A′ | 11, -0.18 | 64, -1.03 | 25, 0.23 |
| 74.0 | A″ | 9, -0.14 | 35, -0.57 | 57, 0.53 |
| 76.0 | A′ | 11, -0.18 | 70, -1.16 | 19, 0.19 |
| 76.9 | A′ | 7, -0.11 | 62, -1.06 | 32, 0.30 |
| 80.2 | A′ | 8, -0.14 | 60, -1.10 | 32, 0.31 |
| 81.8 | A′ | 14, -0.24 | 81, -1.44 | 6, 0.07 |
| 83.2 | A′ | 6, -0.11 | 32, -0.58 | 61, 0.65 |
| 83.6 | A″ | 12, -0.22 | 48, -0.88 | 40, 0.43 |
| 85.9 | A′ | 15, -0.28 | 74, -1.40 | 11, 0.12 |
| 96.1 | A″ | 6, -0.13 | 90, -1.89 | 4, 0.05 |
| 97.1 | A′ | 19, -0.41 | 73, -1.56 | 9, 0.10 |
| 98.1 | A′ | 16, -0.34 | 71, -1.54 | 13, 0.16 |
| 102.3 | A′ | 10, -0.23 | 84, -1.89 | 6, 0.08 |
| 107.5 | A′ | 16, -0.37 | 58, -1.38 | 26, 0.36 |
| 107.6 | A″ | 8, -0.20 | 89, -2.10 | 3, 0.04 |
| 109.3 | A″ | 8, -0.20 | 84, -2.00 | 8, 0.11 |
| 110.5 | A″ | 12, -0.28 | 80, -1.95 | 8, 0.12 |
| 111.9 | A′ | 23, -0.55 | 75, -1.88 | 2, 0.03 |
| 112.3 | A″ | 11, -0.28 | 86, -2.11 | 3, 0.04 |
| 113.9 | A′ | 10, -0.24 | 82, -2.08 | 8, 0.11 |
| 116.0 | A′ | 9, -0.24 | 76, -1.93 | 14, 0.22 |
| 119.0 | A′ | 19, -0.49 | 77, -2.03 | 4, 0.06 |
| 121.3 | A′ | 7, -0.19 | 68, -1.78 | 25, 0.40 |
| 124.9 | A″ | 22, -0.60 | 78, -2.15 | 0, 0.01 |
| 125.8 | A′ | 7, -0.18 | 75, -2.06 | 19, 0.30 |
| 127.6 | A″ | 23, -0.65 | 77, -2.17 | 0, 0.00 |
| 134.2 | A′ | 16, -0.48 | 67, -2.00 | 17, 0.27 |
| 137.7 | A′ | 16, -0.48 | 70, -2.14 | 15, 0.25 |
| 139.2 | A′ | 15, -0.43 | 69, -2.09 | 16, 0.30 |
| 141.3 | A″ | 18, -0.64 | 82, -2.59 | 0, 0.00 |
| 143.1 | A″ | 48, -1.40 | 52, -1.62 | 0, 0.00 |
| 143.5 | A′ | 11, -0.37 | 71, -2.23 | 18, 0.33 |
| 145.5 | A″ | 11, -0.35 | 89, -2.85 | 0, 0.00 |
| 145.9 | A′ | 16, -0.52 | 82, -2.70 | 2, 0.04 |
| 147.4 | A′ | 14, -0.42 | 80, -2.54 | 6, 0.12 |
| 150.2 | A′ | 3, -0.12 | 96, -3.17 | 1, 0.02 |
| 150.4 | A′ | 5, -0.15 | 94, -3.07 | 1, 0.03 |
| 154.8 | A′ | 12, -0.40 | 84, -2.86 | 5, 0.09 |
| 157.7 | A′ | 15, -0.53 | 84, -2.91 | 1, 0.02 |
| 160.0 | A′ | 14, -0.50 | 83, -2.92 | 4, 0.07 |
| 162.4 | A′ | 10, -0.37 | 89, -3.18 | 1, 0.02 |
| 163.0 | A′ | 15, -0.54 | 84, -3.00 | 1, 0.03 |
| 168.2 | A′ | 10, -0.42 | 87, -3.25 | 2, 0.05 |
| 170.2 | A′ | 15, -0.57 | 82, -3.12 | 3, 0.06 |
| 171.9 | A′ | 6, -0.22 | 94, -3.55 | 0, 0.01 |
| 175.4 | A″ | 43, -1.66 | 57, -2.28 | 0, 0.01 |
| 176.0 | A′ | 13, -0.66 | 86, -3.40 | 0, 0.00 |
| 177.0 | A′ | 28, -0.94 | 72, -2.89 | 1, 0.01 |
| 177.9 | A′ | 11, -0.41 | 87, -3.31 | 2, 0.04 |
| 182.0 | A″ | 44, -1.68 | 56, -2.25 | 0, 0.01 |
| 182.6 | A′ | 25, -0.97 | 75, -2.99 | 0, 0.00 |
| 185.4 | A″ | 58, -2.34 | 42, -1.81 | 0, 0.00 |
| 187.7 | A′ | 25, -1.04 | 74, -3.09 | 1, 0.02 |
| 190.0 | A″ | 48, -2.00 | 52, -2.27 | 0, 0.00 |
| 191.7 | A″ | 45, -1.90 | 54, -2.35 | 1, 0.01 |
| 194.6 | A″ | 45, -1.90 | 55, -2.40 | 0, 0.00 |
| 195.4 | A′ | 28, -1.20 | 71, -3.11 | 1, 0.02 |
| 198.2 | A″ | 18, -0.81 | 82, -3.59 | 0, 0.00 |
| 199.3 | A′ | 8, -0.38 | 91, -4.01 | 1, 0.02 |
| 205.5 | A′ | 13, -0.64 | 86, -3.94 | 1, 0.02 |
| 206.4 | A″ | 64, -2.85 | 36, -1.77 | 0, 0.01 |
| 209.7 | A′ | 24, -1.09 | 76, -3.54 | 0, 0.01 |
| 209.7 | A″ | 16, -0.67 | 84, -3.78 | 0, 0.00 |
| 212.9 | A′ | 5, -0.09 | 95, -4.55 | 0, 0.00 |
| 213.3 | A″ | 7, -0.36 | 93, -4.35 | 0, 0.00 |
| 213.4 | A′ | 36, -1.87 | 64, -3.01 | 1, 0.02 |
| 218.1 | A′ | 21, -1.12 | 79, -3.82 | 0, 0.01 |
| 219.2 | A′ | 29, -1.48 | 70, -3.53 | 0, 0.01 |
| 220.8 | A″ | 33, -1.55 | 67, -3.25 | 0, 0.00 |
| 224.4 | A′ | 48, -2.53 | 51, -2.83 | 1, 0.02 |
| 226.3 | A′ | 69, -3.16 | 31, -1.44 | 0, 0.00 |
| 231.3 | A′ | 40, -1.72 | 60, -2.75 | 0, 0.00 |
| 232.4 | A″ | 68, -3.27 | 32, -1.56 | 0, 0.00 |
| 234.1 | A′ | 57, -2.68 | 43, -2.13 | 0, 0.00 |
| 234.5 | A″ | 68, -3.33 | 32, -1.57 | 0, 0.00 |
| 237.6 | A′ | 55, -2.70 | 45, -2.26 | 0, 0.01 |
| 237.9 | A″ | 36, -1.70 | 64, -3.22 | 0, 0.00 |
| 240.0 | A′ | 65, -3.36 | 35, -1.84 | 0, 0.00 |
| 240.5 | A′ | 68, -3.30 | 32, -1.60 | 0, 0.00 |
| 242.2 | A′ | 65, -3.29 | 35, -1.78 | 0, 0.00 |
| 242.8 | A″ | 36, -1.77 | 64, -3.32 | 0, 0.00 |
| 247.7 | A′ | 61, -3.15 | 39, -2.05 | 0, 0.00 |
| 248.7 | A′ | 68, -3.53 | 32, -1.72 | 0, 0.00 |
| 249.9 | A′ | 73, -3.74 | 27, -1.47* | 0, 0.00 |
| 250.0 | A′ | 72, -3.69 | 28, -1.41* | 0, 0.00 |
| 252.5 | A″ | 45, -2.31 | 55, -3.00 | 0, 0.00 |
| 253.3 | A′ | 70, -3.68 | 30, -1.64 | 0, 0.00 |
| 254.4 | A′ | 65, -3.38 | 35, -1.83 | 0, 0.00 |
| 254.4 | A″ | 29, -1.53 | 71, -3.87 | 0, 0.00 |
| 256.9 | A″ | 45, -2.44 | 55, -3.06 | 0, 0.00 |
| 257.7 | A′ | 70, -3.78 | 30, -1.68 | 0, 0.00 |
| 258.6 | A″ | 55, -2.86 | 45, -2.46 | 0, 0.00 |
| 261.9 | A′ | 71, -3.94 | 29, -1.79 | 0, 0.00 |
| 262.9 | A′ | 62, -3.33 | 38, -1.96 | 0, 0.00 |
| 263.2 | A″ | 55, -2.97 | 45, -2.54 | 0, 0.00 |
| 265.3 | A′ | 68, -3.81 | 32, -1.89 | 0, 0.00 |
| 266.6 | A′ | 69, -3.73 | 31, -1.68 | 0, 0.00 |
| 269.7 | A″ | 39, -2.16 | 61, -3.51 | 0, 0.00 |
| 271.1 | A′ | 71, -4.00 | 29, -1.72 | 0, 0.00 |
| 273.1 | A′ | 61, -3.41 | 39, -2.20 | 0, 0.00 |
| 275.8 | A″ | 13, -0.70 | 87, -5.22 | 0, 0.00 |
| 277.7 | A′ | 66, -3.81 | 34, -2.05 | 0, 0.00 |
| 281.6 | A″ | 46, -2.68 | 54, -3.27 | 0, 0.00 |
| 285.7 | A′ | 54, -3.20 | 46, -2.83 | 0, 0.00 |
| 288.7 | A′ | 82, -4.90 | 18, -1.07 | 0, 0.00 |
| 314.1 | A′ | 69, -4.52 | 31, -2.08 | 0, 0.00 |

For a small change of mass, or a mode that the element dominates, and unless the mode mixes with a near one of its own symmetry, a shift is close to ω[√(1 − s(1 − m/m′)) − 1], where m and m′ are the two masses and s is the element's share of the kinetic energy. That is exact for a diatomic molecule, and for any mode to first order in the change of mass. For the mode at 276 cm⁻¹ (A″) with ⁷⁶Ge that is 275.8 × [√(1 − 0.872 × 0.0434) − 1] = -5.26 cm⁻¹, against -5.22 from the whole matrix. The shifts are harmonic, and leave out the change of volume and the disorder of a mixture of isotopes.

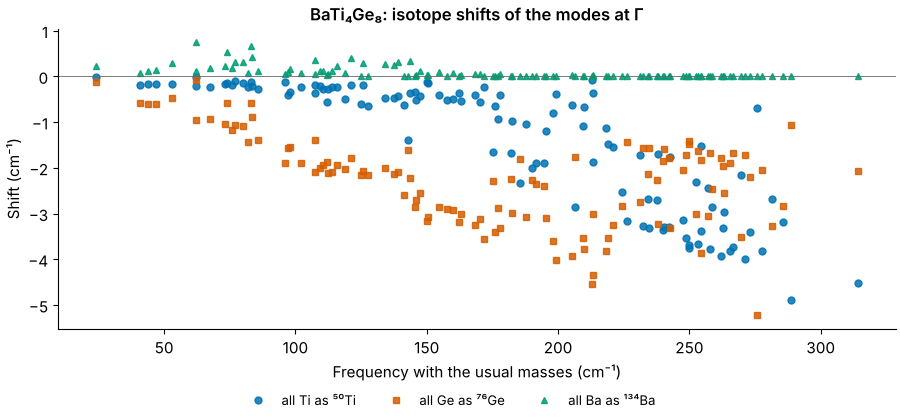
How far each real mode at Γ of polymorph S2 of BaTi4Ge8 moves when all atoms of one element are given another isotope's mass.
